# The orderings of K12Mg4Zn3Sn5F36 on framework F1

The nominal charges in K12Mg4Zn3Sn5F36 are K +1, Mg +2, Zn +2, Sn +2 and F -1. This lists ways in which its elements can be arranged on one framework, each relaxed, atoms and cell together. These energies come from a learned interatomic potential, not from DFT, and are for static structures at zero pressure.

Framework F1 was taken from state S1. In its cell of 60 atoms, Mg, Zn and Sn share sites, which gives 27720 arrangements. With the shared sites taken as alike it has space group P1, and 1 symmetry operations map the cell on itself. 1380 distinct ones were relaxed. A lattice cluster expansion proposed most of them, by importance sampling, but every energy is the potential's own. In 486 the atoms left the framework as they relaxed.

The mean cell, in Å and degrees: a 8.129, b 8.242, c 15.008, α 86.3, β 74.7, γ 89.5
Its other atoms, in fractional coordinates:
K 0.527 0.288 0.983
K 0.009 0.769 0.948
K 0.537 0.743 0.954
K 0.153 0.790 0.669
K 0.140 0.606 0.193
K 0.300 0.319 0.377
K 0.799 0.836 0.386
K 0.325 0.824 0.372
K 0.666 0.786 0.671
K 0.157 0.292 0.667
K 0.669 0.300 0.664
K 0.790 0.322 0.354
F 0.734 0.070 0.987
F 0.897 0.546 0.666
F 0.105 0.205 0.058
F 0.388 0.025 0.679
F 0.341 0.781 0.830
F 0.853 0.279 0.792
F 0.835 0.761 0.815
F 0.353 0.281 0.793
F 0.090 0.018 0.812
F 0.595 0.035 0.790
F 0.102 0.531 0.792
F 0.578 0.514 0.830
F 0.538 0.515 0.362
F 0.830 0.473 0.941
F 0.725 0.786 0.240
F 0.928 0.487 0.111
F 0.211 0.491 0.956
F 0.097 0.006 0.337
F 0.708 0.782 0.074
F 0.144 0.296 0.251
F 0.894 0.093 0.234
F 0.478 0.512 0.092
F 0.004 0.906 0.100
F 0.415 0.710 0.218
F 0.922 0.033 0.670
F 0.538 0.082 0.385
F 0.428 0.558 0.672
F 0.053 0.606 0.378
F 0.986 0.300 0.536
F 0.478 0.809 0.528
F 0.469 0.301 0.543
F 0.980 0.808 0.535
F 0.737 0.569 0.523
F 0.222 0.556 0.545
F 0.728 0.063 0.540
F 0.231 0.053 0.529
The shared sites:
1 0.485 0.557 0.520
2 0.829 0.036 0.823
3 0.984 0.059 0.517
4 0.338 0.521 0.811
5 0.848 0.517 0.805
6 0.480 0.057 0.529
7 0.988 0.559 0.518
8 0.342 0.036 0.814
9 0.999 0.364 0.007
10 0.612 0.588 0.172
11 0.142 0.102 0.189
12 0.772 0.965 0.144

Each line gives the elements on the shared sites in that order, the space group before relaxing if it isn't P1, the number of arrangements that symmetry makes the same as this one, the relaxed volume in Å³/atom, and the energy in meV per atom above the lowest state of K12Mg4Zn3Sn5F36 that the search found. These are the 100 lowest of the 1380, in no order.

Mg Zn Mg Mg Zn Zn Mg Sn Sn Sn Sn Sn, ×1, 15.46, +0.4
Zn Zn Mg Sn Mg Zn Mg Mg Sn Sn Sn Sn, ×1, 15.64, +11.0
Mg Zn Mg Mg Mg Zn Zn Sn Sn Sn Sn Sn, ×1, 15.46, +0.4
Zn Mg Mg Sn Mg Zn Zn Mg Sn Sn Sn Sn, ×1, 15.65, +11.7
Mg Mg Mg Mg Zn Zn Zn Sn Sn Sn Sn Sn, ×1, 15.46, 0.0
Mg Sn Zn Mg Mg Zn Zn Mg Sn Sn Sn Sn, ×1, 15.72, +13.6
Mg Sn Zn Mg Zn Zn Mg Mg Sn Sn Sn Sn, ×1, 15.65, +13.3
Zn Mg Zn Mg Zn Mg Mg Sn Sn Sn Sn Sn, ×1, 15.48, +0.8
Zn Mg Zn Mg Mg Mg Zn Sn Sn Sn Sn Sn, ×1, 15.49, +1.0
Mg Mg Zn Sn Zn Mg Zn Mg Sn Sn Sn Sn, ×1, 15.75, +11.7
Mg Zn Zn Sn Zn Mg Mg Mg Sn Sn Sn Sn, ×1, 15.74, +11.0
Zn Zn Zn Mg Mg Mg Mg Sn Sn Sn Sn Sn, ×1, 15.48, +1.0
Zn Zn Mg Mg Mg Sn Mg Zn Sn Sn Sn Sn, ×1, 15.57, +14.5
Mg Zn Zn Mg Mg Zn Mg Sn Sn Sn Sn Sn, ×1, 15.47, +0.2
Mg Sn Mg Mg Zn Zn Zn Mg Sn Sn Sn Sn, ×1, 15.64, +15.0
Mg Mg Zn Mg Mg Zn Zn Sn Sn Sn Sn Sn, ×1, 15.47, +0.1
Zn Mg Mg Mg Mg Sn Zn Zn Sn Sn Sn Sn, ×1, 15.57, +15.3
Zn Mg Mg Mg Zn Sn Mg Zn Sn Sn Sn Sn, ×1, 15.56, +15.0
Mg Mg Zn Mg Zn Zn Mg Sn Sn Sn Sn Sn, ×1, 15.46, +0.1
Mg Mg Sn Zn Zn Mg Mg Zn Sn Sn Sn Sn, ×1, 15.79, +15.5
Zn Mg Mg Mg Zn Mg Zn Sn Sn Sn Sn Sn, ×1, 15.48, +0.8
Mg Zn Mg Sn Zn Mg Zn Mg Sn Sn Sn Sn, ×1, 15.73, +11.2
Zn Zn Mg Mg Mg Mg Zn Sn Sn Sn Sn Sn, ×1, 15.48, +1.1
Zn Zn Mg Mg Zn Mg Mg Sn Sn Sn Sn Sn, ×1, 15.47, +1.1
Mg Zn Sn Zn Mg Mg Mg Zn Sn Sn Sn Sn, ×1, 15.76, +14.3
Zn Mg Zn Sn Mg Mg Zn Mg Sn Sn Sn Sn, ×1, 15.67, +11.8
Mg Mg Zn Mg Zn Mg Zn Sn Sn Sn Sn Sn, ×1, 15.48, +0.7
Zn Mg Zn Sn Zn Mg Mg Mg Sn Sn Sn Sn, ×1, 15.67, +12.0
Mg Zn Zn Mg Zn Mg Mg Sn Sn Sn Sn Sn, ×1, 15.48, +0.9
Zn Zn Zn Sn Mg Mg Mg Mg Sn Sn Sn Sn, ×1, 15.65, +11.0
Mg Sn Zn Zn Mg Mg Mg Zn Sn Sn Sn Sn, ×1, 15.62, +10.7
Mg Zn Zn Mg Mg Mg Zn Sn Sn Sn Sn Sn, ×1, 15.48, +0.9
Mg Zn Mg Sn Zn Zn Mg Mg Sn Sn Sn Sn, ×1, 15.64, +11.6
Zn Zn Mg Mg Mg Zn Mg Sn Sn Sn Sn Sn, ×1, 15.47, +0.4
Zn Mg Mg Mg Zn Zn Mg Sn Sn Sn Sn Sn, ×1, 15.46, +0.1
Zn Mg Mg Mg Mg Zn Zn Sn Sn Sn Sn Sn, ×1, 15.47, +0.2
Mg Mg Mg Sn Zn Zn Zn Mg Sn Sn Sn Sn, ×1, 15.64, +12.1
Mg Mg Zn Mg Mg Sn Zn Zn Sn Sn Sn Sn, ×1, 15.70, +14.1
Mg Sn Zn Mg Zn Mg Zn Mg Sn Sn Sn Sn, ×1, 15.65, +13.0
Zn Mg Mg Sn Zn Mg Zn Mg Sn Sn Sn Sn, ×1, 15.66, +12.1
Mg Sn Mg Zn Mg Mg Zn Zn Sn Sn Sn Sn, ×1, 15.61, +12.3
Mg Zn Mg Mg Zn Mg Zn Sn Sn Sn Sn Sn, ×1, 15.47, +1.0
Zn Zn Mg Sn Mg Mg Zn Mg Sn Sn Sn Sn, ×1, 15.64, +11.3
Mg Zn Mg Mg Mg Sn Zn Zn Sn Sn Sn Sn, ×1, 15.57, +14.8
Mg Zn Zn Sn Mg Zn Mg Mg Sn Sn Sn Sn, ×1, 15.65, +11.0
Zn Sn Mg Mg Zn Zn Mg Mg Sn Sn Sn Sn, ×1, 15.62, +15.1
Zn Mg Zn Mg Mg Zn Mg Sn Sn Sn Sn Sn, ×1, 15.48, +0.2
Mg Mg Zn Sn Zn Zn Mg Mg Sn Sn Sn Sn, ×1, 15.65, +12.0
Mg Mg Mg Mg Zn Sn Zn Zn Sn Sn Sn Sn, ×1, 15.56, +15.3
Mg Mg Zn Sn Mg Zn Zn Mg Sn Sn Sn Sn, ×1, 15.65, +11.8
Zn Mg Mg Zn Mg Zn Mg Sn Sn Sn Sn Sn, ×1, 15.48, +1.0
Zn Sn Mg Mg Mg Zn Mg Zn Sn Sn Sn Sn, ×1, 15.62, +12.5
Mg Mg Zn Sn Mg Zn Mg Zn Sn Sn Sn Sn, ×1, 15.62, +7.5
Mg Zn Sn Mg Mg Zn Mg Zn Sn Sn Sn Sn, ×1, 15.79, +15.2
Mg Sn Zn Mg Mg Mg Zn Zn Sn Sn Sn Sn, ×1, 15.63, +10.4
Mg Zn Zn Zn Mg Mg Mg Sn Sn Sn Sn Sn, ×1, 15.48, +1.9
Zn Mg Mg Sn Mg Mg Zn Zn Sn Sn Sn Sn, ×1, 15.62, +8.0
Zn Zn Mg Sn Mg Mg Mg Zn Sn Sn Sn Sn, ×1, 15.62, +7.4
Mg Mg Zn Zn Mg Mg Zn Sn Sn Sn Sn Sn, ×1, 15.49, +1.8
Mg Sn Mg Zn Zn Mg Zn Mg Sn Sn Sn Sn, ×1, 15.62, +14.7
Mg Mg Zn Zn Zn Mg Mg Sn Sn Sn Sn Sn, ×1, 15.48, +1.8
Mg Zn Zn Mg Zn Sn Mg Mg Sn Sn Sn Sn, ×1, 15.72, +15.8
Mg Zn Mg Sn Mg Zn Mg Zn Sn Sn Sn Sn, ×1, 15.60, +7.1
Mg Mg Mg Sn Zn Zn Mg Zn Sn Sn Sn Sn, ×1, 15.60, +8.2
Mg Mg Mg Sn Mg Zn Zn Zn Sn Sn Sn Sn, ×1, 15.60, +7.8
Mg Zn Mg Zn Zn Mg Mg Sn Sn Sn Sn Sn, ×1, 15.47, +2.1
Zn Zn Sn Mg Mg Mg Mg Zn Sn Sn Sn Sn, ×1, 15.76, +14.6
Mg Sn Mg Mg Zn Mg Zn Zn Sn Sn Sn Sn, ×1, 15.64, +12.8
Zn Mg Zn Sn Mg Mg Mg Zn Sn Sn Sn Sn, ×1, 15.63, +7.7
Mg Zn Mg Zn Mg Mg Zn Sn Sn Sn Sn Sn, ×1, 15.47, +2.0
Mg Mg Mg Zn Zn Mg Zn Sn Sn Sn Sn Sn, ×1, 15.47, +1.7
Zn Mg Sn Mg Zn Mg Mg Zn Sn Sn Sn Sn, ×1, 15.79, +15.8
Zn Sn Zn Mg Mg Mg Mg Zn Sn Sn Sn Sn, ×1, 15.62, +10.7
Mg Mg Mg Mg Sn Zn Zn Zn Sn Sn Sn Sn, ×1, 15.76, +15.6
Mg Mg Mg Sn Zn Mg Zn Zn Sn Sn Sn Sn, ×1, 15.69, +8.1
Zn Mg Zn Zn Mg Mg Mg Sn Sn Sn Sn Sn, ×1, 15.49, +1.8
Mg Zn Mg Sn Mg Mg Zn Zn Sn Sn Sn Sn, ×1, 15.60, +7.6
Zn Sn Mg Zn Mg Mg Zn Mg Sn Sn Sn Sn, ×1, 15.61, +14.1
Mg Zn Mg Sn Zn Mg Mg Zn Sn Sn Sn Sn, ×1, 15.61, +7.9
Mg Mg Mg Zn Mg Zn Zn Sn Sn Sn Sn Sn, ×1, 15.46, +1.1
Mg Mg Mg Zn Zn Zn Mg Sn Sn Sn Sn Sn, ×1, 15.46, +1.1
Mg Sn Mg Mg Mg Zn Zn Zn Sn Sn Sn Sn, ×1, 15.64, +12.4
Mg Zn Mg Zn Mg Zn Mg Sn Sn Sn Sn Sn, ×1, 15.46, +1.3
Mg Sn Mg Mg Zn Zn Mg Zn Sn Sn Sn Sn, ×1, 15.63, +13.0
Mg Mg Zn Sn Zn Mg Mg Zn Sn Sn Sn Sn, ×1, 15.62, +8.3
Zn Sn Mg Mg Zn Mg Mg Zn Sn Sn Sn Sn, ×1, 15.62, +12.9
Zn Sn Mg Mg Mg Mg Zn Zn Sn Sn Sn Sn, ×1, 15.63, +12.4
Mg Zn Sn Mg Zn Mg Mg Zn Sn Sn Sn Sn, ×1, 15.77, +13.8
Zn Zn Mg Zn Mg Mg Mg Sn Sn Sn Sn Sn, ×1, 15.48, +2.0
Mg Mg Zn Sn Mg Mg Zn Zn Sn Sn Sn Sn, ×1, 15.62, +8.0
Zn Sn Zn Zn Mg Mg Mg Mg Sn Sn Sn Sn, ×1, 15.62, +12.8
Zn Mg Mg Zn Zn Mg Mg Sn Sn Sn Sn Sn, ×1, 15.48, +1.8
Mg Zn Zn Sn Mg Mg Mg Zn Sn Sn Sn Sn, ×1, 15.62, +7.3
Zn Mg Mg Zn Mg Mg Zn Sn Sn Sn Sn Sn, ×1, 15.49, +1.8
Mg Sn Mg Zn Mg Zn Zn Mg Sn Sn Sn Sn, ×1, 15.62, +14.5
Mg Sn Mg Zn Zn Zn Mg Mg Sn Sn Sn Sn, ×1, 15.61, +15.0
Mg Mg Zn Zn Mg Zn Mg Sn Sn Sn Sn Sn, ×1, 15.48, +1.1
Zn Mg Mg Zn Mg Sn Mg Zn Sn Sn Sn Sn, ×1, 15.54, +14.3
Mg Sn Zn Mg Mg Zn Mg Zn Sn Sn Sn Sn, ×1, 15.70, +11.1
Zn Mg Mg Sn Mg Zn Mg Zn Sn Sn Sn Sn, ×1, 15.62, +7.4

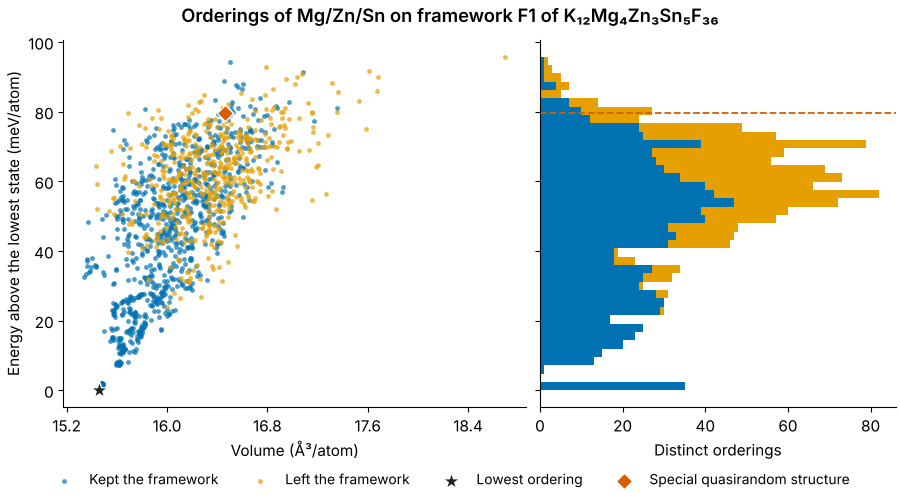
A sample of 1,380 orderings of Mg/Zn/Sn in the 60-atom cell of framework F1, weighted towards low energies, lies from 0.0 to +95.8 meV/atom once relaxed. The special quasirandom structure lies at +79.5. In 486 the atoms left the framework.
